# Absorption with the atoms in motion: LiGaPdI4, polymorph S1

The nominal charges in LiGaPdI4 are Li +1, Ga +1, Pd +2 and I -1.

## Absorption with the atoms in motion, of LiGaPdI4 in polymorph S1

Structure: S1 (P4322), 28 atoms; these results are for that ordering alone

Displacing a supercell's atoms lets light drive transitions that the static crystal forbids, by momentum or by symmetry, and it shifts and smears the allowed ones. So the independent-particle spectrum of the main supercell of 56 atoms, from the calculation of the gap against temperature, is compared at rest and as displaced for 300 K. Each is VASP's, in r²SCAN+rVV10 at the held density, on a 3×3×3 mesh of 14 distinct wave vectors, with Gaussians of 0.1 eV. It is used up to 4.79 eV, within which the empty bands cover every transition. The density comes from one wave vector and the mesh need not have the crystal's symmetry, so directions that should be alike can differ a little.

### At rest

The least gap on the mesh is 0.7934 eV. VASP printed these diagonal components:

```
  frequency dependent IMAGINARY DIELECTRIC FUNCTION (independent particle, no local field effects) density-density
     E(ev)      X         Y         Z
    0.000000    0.000000    0.000000    0.000000
    0.100000    0.000000    0.000000    0.000000
    0.200000    0.000000    0.000000    0.000000
    0.300000    0.000000    0.000000    0.000000
    0.400000    0.000000    0.000000    0.000000
    0.500000    0.000000    0.000000    0.000000
    0.600000    0.000000    0.000000    0.000005
    0.700000    0.000001    0.000000    0.001140
    0.800000    0.000020    0.000019    0.068974
    0.900000    0.001300    0.001454    0.601644
    1.000000    0.027890    0.030171    0.892934
    1.100000    0.143560    0.148939    1.326387
    1.200000    0.364427    0.383381    3.615525
    1.300000    1.210689    1.274540    3.863284
    1.400000    2.424241    2.458153    3.749414
    1.500000    2.778742    2.772171    2.602377
    1.600000    3.617367    3.607409    3.690050
    1.700000    3.748211    3.725571    4.511713
    1.800000    3.898701    3.874210    5.330795
    1.900000    3.533726    3.487469    5.925434
    2.000000    3.310744    3.276455    4.976141
    2.100000    2.793236    2.792721    4.921358
    2.200000    2.854350    2.863587    4.458554
    2.300000    2.338807    2.349719    3.684384
    2.400000    1.514993    1.516676    3.781137
    2.500000    1.136399    1.131391    4.314540
    2.600000    1.083560    1.083292    3.174978
    2.700000    1.186999    1.182634    2.623366
    2.800000    1.404580    1.406583    2.295272
    2.900000    1.730109    1.728355    1.969406
    3.000000    2.060049    2.054461    1.892437
    3.100000    2.280935    2.282558    1.977132
    3.200000    2.345705    2.341088    2.097385
    3.300000    2.463919    2.475835    1.625748
    3.400000    2.417215    2.442978    1.355852
    3.500000    3.021310    3.024383    2.034972
    3.600000    3.397997    3.389308    3.665894
    3.700000    3.577054    3.552157    5.004021
    3.800000    4.202376    4.176617    5.973415
    3.900000    4.730032    4.723739    5.434672
    4.000000    4.400532    4.415549    4.346688
    4.100000    3.873426    3.908536    3.941000
    4.200000    3.822534    3.844620    3.739359
    4.300000    3.593815    3.594819    3.703583
    4.400000    3.508606    3.496480    3.489385
    4.500000    3.840810    3.832434    3.533958
    4.600000    3.794154    3.791387    3.802405
    4.700000    3.543955    3.535603    4.201190
```

### At 300 K, pattern 1, forward

The least gap on the mesh is 0.8038 eV. VASP printed these diagonal components:

```
  frequency dependent IMAGINARY DIELECTRIC FUNCTION (independent particle, no local field effects) density-density
     E(ev)      X         Y         Z
    0.000000    0.000000    0.000000    0.000000
    0.100000    0.000000    0.000000    0.000000
    0.200000    0.000000    0.000000    0.000000
    0.300000    0.000000    0.000000    0.000000
    0.400000    0.000000    0.000000    0.000000
    0.500000    0.000001    0.000000    0.000009
    0.600000    0.000165    0.000002    0.001367
    0.700000    0.003564    0.000038    0.029759
    0.800000    0.011378    0.000206    0.117251
    0.900000    0.029940    0.003030    0.484372
    1.000000    0.202117    0.038019    1.179184
    1.100000    0.598413    0.246793    1.935934
    1.200000    1.068349    0.644873    3.807603
    1.300000    1.644216    1.199438    3.933769
    1.400000    2.223861    2.045679    3.100026
    1.500000    2.367850    2.840054    3.145581
    1.600000    2.530141    3.131941    3.446175
    1.700000    2.590193    3.028485    4.172920
    1.800000    2.778079    3.016177    4.718849
    1.900000    2.985086    3.357302    4.658070
    2.000000    2.985504    3.419846    4.788349
    2.100000    2.611263    3.336713    4.783961
    2.200000    2.350076    3.023957    4.258182
    2.300000    2.307452    2.572436    4.065912
    2.400000    1.971903    2.262082    3.790232
    2.500000    1.713423    2.098015    3.385814
    2.600000    1.647720    1.909312    3.167304
    2.700000    1.741812    1.966079    2.931530
    2.800000    1.937048    1.875945    2.435527
    2.900000    2.083680    1.849805    2.050564
    3.000000    2.122063    2.034853    1.981662
    3.100000    2.126901    2.184380    1.964301
    3.200000    2.090802    2.165137    1.935994
    3.300000    2.272530    2.263083    2.137083
    3.400000    2.660250    2.530422    2.645357
    3.500000    3.009249    2.974801    3.232758
    3.600000    3.373596    3.197405    3.721978
    3.700000    3.736172    3.411085    4.143401
    3.800000    4.000397    3.919482    4.547266
    3.900000    4.104490    3.831594    4.497485
    4.000000    3.947062    3.616440    4.144902
    4.100000    3.696357    3.697247    3.953552
    4.200000    3.422940    3.844925    3.847073
    4.300000    3.194104    3.852627    3.644634
    4.400000    3.199984    3.731097    3.422944
    4.500000    3.377969    3.965487    3.660362
    4.600000    3.594179    4.497213    4.262022
    4.700000    3.991345    4.588356    4.522754
```

### At 300 K, pattern 1, reversed

The least gap on the mesh is 0.7945 eV. VASP printed these diagonal components:

```
  frequency dependent IMAGINARY DIELECTRIC FUNCTION (independent particle, no local field effects) density-density
     E(ev)      X         Y         Z
    0.000000   -0.000000   -0.000000   -0.000000
    0.100000    0.000000    0.000000    0.000000
    0.200000    0.000000    0.000000    0.000000
    0.300000    0.000000    0.000000    0.000000
    0.400000    0.000000    0.000000    0.000000
    0.500000    0.000000    0.000002    0.000000
    0.600000    0.000058    0.000205    0.000038
    0.700000    0.001043    0.003736    0.003907
    0.800000    0.003599    0.014306    0.137509
    0.900000    0.028996    0.078247    0.884737
    1.000000    0.189632    0.366748    1.896609
    1.100000    0.561856    1.109942    3.627535
    1.200000    1.349498    2.235449    4.396854
    1.300000    2.422727    2.964458    3.797963
    1.400000    3.358707    3.427965    3.533351
    1.500000    3.669946    3.574626    4.577957
    1.600000    3.425999    3.479271    5.468330
    1.700000    3.209944    3.096272    5.557361
    1.800000    2.950467    2.652989    5.364018
    1.900000    2.896157    2.641229    5.067032
    2.000000    2.902356    2.772858    4.414847
    2.100000    2.696519    2.535902    3.933951
    2.200000    2.475449    2.156378    3.612682
    2.300000    2.001076    1.822169    3.433706
    2.400000    1.676498    1.556766    3.291327
    2.500000    1.639691    1.515910    2.972235
    2.600000    1.840661    1.668668    2.648083
    2.700000    2.053606    1.820083    2.480035
    2.800000    2.192450    1.979122    2.211368
    2.900000    2.463887    2.180543    2.095683
    3.000000    2.771511    2.364044    1.994235
    3.100000    3.081085    2.619800    1.886533
    3.200000    3.471970    3.054811    1.985429
    3.300000    3.766820    3.303315    2.315539
    3.400000    3.820703    3.331778    2.809844
    3.500000    3.781438    3.533573    3.051520
    3.600000    3.906823    3.809375    3.067543
    3.700000    3.930885    4.006237    3.257282
    3.800000    3.769749    4.086985    3.489358
    3.900000    3.542255    3.933207    3.681126
    4.000000    3.353337    3.700737    3.969812
    4.100000    3.406638    3.716185    4.223701
    4.200000    3.515375    3.805028    4.321771
    4.300000    3.473926    3.800062    4.415750
    4.400000    3.585048    3.855030    4.438055
    4.500000    3.920991    4.135008    4.426754
    4.600000    4.165615    4.392165    4.456721
    4.700000    4.437612    4.591409    4.427432
```

### At 300 K, pattern 2, forward

The least gap on the mesh is 0.6676 eV. VASP printed these diagonal components:

```
  frequency dependent IMAGINARY DIELECTRIC FUNCTION (independent particle, no local field effects) density-density
     E(ev)      X         Y         Z
    0.000000   -0.000000    0.000000   -0.000000
    0.100000    0.000000    0.000000    0.000000
    0.200000    0.000000    0.000000    0.000000
    0.300000    0.000000    0.000000    0.000000
    0.400000    0.000017    0.000006    0.000004
    0.500000    0.001289    0.000431    0.000338
    0.600000    0.013605    0.004531    0.006182
    0.700000    0.027542    0.008028    0.119572
    0.800000    0.095128    0.018976    0.710241
    0.900000    0.260301    0.092298    1.155209
    1.000000    0.597705    0.410475    2.268299
    1.100000    1.095247    0.985313    3.120472
    1.200000    2.051875    1.911951    3.428769
    1.300000    3.001780    2.823641    3.086126
    1.400000    3.383038    3.239242    3.225727
    1.500000    3.422525    3.133969    4.192183
    1.600000    3.700426    3.175362    5.094747
    1.700000    3.765549    3.359491    5.382368
    1.800000    3.555812    3.241829    5.282700
    1.900000    3.000460    3.249117    4.924641
    2.000000    2.667136    3.201138    4.604957
    2.100000    2.361305    3.063949    4.496593
    2.200000    2.213041    2.768972    4.169001
    2.300000    2.095658    2.452710    3.621124
    2.400000    1.899226    2.059556    3.393199
    2.500000    1.803001    1.830926    3.173950
    2.600000    1.683165    1.639214    2.831218
    2.700000    1.653045    1.632172    2.432149
    2.800000    1.724534    1.707931    2.175593
    2.900000    1.975088    1.908185    2.047995
    3.000000    2.245294    2.152407    2.043013
    3.100000    2.343469    2.366555    1.905357
    3.200000    2.464044    2.476752    1.870235
    3.300000    2.841591    2.722319    2.229412
    3.400000    3.151148    3.004023    3.016475
    3.500000    3.235082    3.277696    3.852084
    3.600000    3.421573    3.566433    4.557747
    3.700000    3.657437    3.647311    4.812573
    3.800000    3.943486    3.709340    4.579960
    3.900000    3.815924    3.589352    4.112892
    4.000000    3.566142    3.574306    3.942826
    4.100000    3.513906    3.529238    3.754778
    4.200000    3.380413    3.491637    3.351872
    4.300000    3.412004    3.730321    3.340041
    4.400000    3.608518    3.842620    3.474505
    4.500000    3.753307    4.003663    3.683992
    4.600000    3.852594    4.147090    3.887409
    4.700000    4.265186    4.529583    4.280010
```

### At 300 K, pattern 2, reversed

The least gap on the mesh is 0.6715 eV. VASP printed these diagonal components:

```
  frequency dependent IMAGINARY DIELECTRIC FUNCTION (independent particle, no local field effects) density-density
     E(ev)      X         Y         Z
    0.000000    0.000000    0.000000    0.000000
    0.100000    0.000000    0.000000    0.000000
    0.200000    0.000000    0.000000    0.000000
    0.300000    0.000000    0.000000    0.000000
    0.400000    0.000001    0.000002    0.000040
    0.500000    0.000080    0.000093    0.003334
    0.600000    0.003042    0.001113    0.043923
    0.700000    0.051873    0.003711    0.242838
    0.800000    0.183059    0.015205    0.890686
    0.900000    0.388797    0.072292    1.063865
    1.000000    0.700434    0.261476    1.951266
    1.100000    0.986448    0.753536    2.923357
    1.200000    1.709747    1.644252    3.181186
    1.300000    2.016452    2.360582    3.028746
    1.400000    2.431239    2.774732    3.354735
    1.500000    2.659172    3.114799    3.801981
    1.600000    2.840600    3.271576    4.641570
    1.700000    3.374212    3.036654    5.088807
    1.800000    3.704046    2.957122    5.479152
    1.900000    3.649424    2.957975    5.445605
    2.000000    3.245663    2.906070    4.804623
    2.100000    2.877887    2.677428    4.588352
    2.200000    2.488061    2.315055    4.418735
    2.300000    2.191537    2.064433    4.006004
    2.400000    1.881543    1.788355    3.753688
    2.500000    1.730329    1.594904    3.342283
    2.600000    1.727107    1.590567    3.001440
    2.700000    1.709643    1.667103    2.648500
    2.800000    1.840802    1.814581    2.116805
    2.900000    2.094390    1.949575    1.932769
    3.000000    2.285864    1.969778    1.916969
    3.100000    2.353565    2.030996    1.825305
    3.200000    2.455817    2.212731    1.653001
    3.300000    2.776546    2.494582    1.598480
    3.400000    3.255580    2.938586    2.005993
    3.500000    3.411278    3.311283    2.703040
    3.600000    3.439500    3.648868    3.433180
    3.700000    3.451583    4.097770    4.029515
    3.800000    3.439980    4.416209    4.397346
    3.900000    3.492675    4.433925    4.359274
    4.000000    3.871654    4.403008    4.355040
    4.100000    4.039212    4.152107    4.412473
    4.200000    3.803209    3.890559    4.350195
    4.300000    3.719826    3.847414    4.081584
    4.400000    3.837680    3.841732    3.986873
    4.500000    3.965740    3.952237    4.257861
    4.600000    4.089897    4.107362    4.510008
    4.700000    4.166892    4.471600    4.617233
```

### The onset and the weight

VASP's data file has the same curves more finely. Averaged over the three directions, over steps of 0.02 eV, and over each pair of arrangements, they are:

```
E (eV), at rest, pattern 1, pattern 2
0.44 0.0000 0.0000 0.0001
0.46 0.0000 0.0000 0.0002
0.48 0.0000 0.0000 0.0004
0.50 0.0000 0.0000 0.0009
0.52 0.0000 0.0000 0.0018
0.54 0.0000 0.0000 0.0032
0.56 0.0000 0.0000 0.0053
0.58 0.0000 0.0001 0.0082
0.60 0.0000 0.0003 0.0121
0.62 0.0000 0.0007 0.0175
0.64 0.0000 0.0014 0.0249
0.66 0.0000 0.0025 0.0358
0.68 0.0001 0.0044 0.0521
0.70 0.0004 0.0071 0.0762
0.72 0.0010 0.0109 0.1101
0.74 0.0026 0.0161 0.1543
0.76 0.0058 0.0232 0.2070
0.78 0.0121 0.0333 0.2637
0.80 0.0234 0.0478 0.3184
0.82 0.0420 0.0689 0.3657
0.84 0.0697 0.0987 0.4033
0.86 0.1071 0.1391 0.4338
0.88 0.1524 0.1906 0.4649
0.90 0.2013 0.2520 0.5068
0.92 0.2475 0.3213 0.5690
0.94 0.2843 0.3958 0.6565
0.96 0.3075 0.4740 0.7680
0.98 0.3168 0.5564 0.8963
1.00 0.3170 0.6461 1.0314
1.02 0.3169 0.7480 1.1642
1.04 0.3281 0.8669 1.2896
1.06 0.3629 1.0067 1.4080
1.08 0.4320 1.1678 1.5243
1.10 0.5423 1.3475 1.6446
1.12 0.6940 1.5394 1.7735
1.14 0.8789 1.7345 1.9113
1.16 1.0806 1.9235 2.0535
1.18 1.2779 2.0972 2.1926
1.20 1.4524 2.2488 2.3202
1.22 1.5960 2.3746 2.4303
1.24 1.7150 2.4744 2.5211
1.26 1.8283 2.5513 2.5955
1.28 1.9579 2.6109 2.6593
1.30 2.1181 2.6602 2.7197
1.32 2.3068 2.7064 2.7824
1.34 2.5048 2.7553 2.8500
1.36 2.6824 2.8110 2.9222
1.38 2.8108 2.8754 2.9959
1.40 2.8730 2.9488 3.0678
1.42 2.8696 3.0297 3.1355
1.44 2.8195 3.1156 3.1987
1.46 2.7544 3.2027 3.2594
1.48 2.7112 3.2863 3.3212
1.50 2.7225 3.3620 3.3879
1.52 2.8076 3.4266 3.4620
1.54 2.9668 3.4793 3.5430
1.56 3.1810 3.5210 3.6276
1.58 3.4165 3.5539 3.7108
1.60 3.6351 3.5799 3.7867
1.62 3.8057 3.5997 3.8513
1.64 3.9137 3.6126 3.9033
1.66 3.9652 3.6181 3.9439
1.68 3.9829 3.6164 3.9756
1.70 3.9965 3.6090 4.0009
1.72 4.0306 3.5990 4.0211
1.74 4.0955 3.5895 4.0359
1.76 4.1854 3.5828 4.0441
1.78 4.2826 3.5798 4.0444
1.80 4.3660 3.5803 4.0362
1.82 4.4196 3.5830 4.0195
1.84 4.4368 3.5870 3.9945
1.86 4.4199 3.5916 3.9613
1.88 4.3765 3.5964 3.9200
1.90 4.3148 3.6007 3.8708
1.92 4.2407 3.6028 3.8146
1.94 4.1567 3.6005 3.7537
1.96 4.0635 3.5913 3.6909
1.98 3.9617 3.5735 3.6294
2.00 3.8545 3.5468 3.5720
2.02 3.7483 3.5120 3.5198
2.04 3.6524 3.4707 3.4729
2.06 3.5766 3.4241 3.4296
2.08 3.5270 3.3725 3.3876
2.10 3.5036 3.3161 3.3440
2.12 3.4986 3.2544 3.2967
2.14 3.4981 3.1881 3.2445
2.16 3.4869 3.1185 3.1874
2.18 3.4529 3.0481 3.1261
2.20 3.3904 2.9797 3.0620
2.22 3.3004 2.9156 2.9965
2.24 3.1887 2.8567 2.9306
2.26 3.0624 2.8025 2.8652
2.28 2.9281 2.7511 2.8011
2.30 2.7911 2.7004 2.7387
2.32 2.6565 2.6483 2.6785
2.34 2.5305 2.5939 2.6206
2.36 2.4202 2.5375 2.5652
2.38 2.3327 2.4806 2.5126
2.40 2.2727 2.4250 2.4628
2.42 2.2397 2.3729 2.4157
2.44 2.2275 2.3260 2.3711
2.46 2.2247 2.2851 2.3283
2.48 2.2172 2.2504 2.2867
2.50 2.1925 2.2211 2.2460
2.52 2.1430 2.1968 2.2065
2.54 2.0679 2.1769 2.1692
2.56 1.9742 2.1617 2.1353
2.58 1.8740 2.1517 2.1053
2.60 1.7819 2.1473 2.0789
2.62 1.7100 2.1483 2.0549
2.64 1.6651 2.1532 2.0315
2.66 1.6473 2.1596 2.0074
2.68 1.6503 2.1644 1.9823
2.70 1.6644 2.1652 1.9572
2.72 1.6803 2.1603 1.9342
2.74 1.6917 2.1498 1.9154
2.76 1.6972 2.1354 1.9025
2.78 1.6993 2.1196 1.8963
2.80 1.7025 2.1055 1.8971
2.82 1.7108 2.0960 1.9045
2.84 1.7263 2.0926 1.9180
2.86 1.7490 2.0962 1.9366
2.88 1.7773 2.1061 1.9593
2.90 1.8095 2.1209 1.9848
2.92 1.8444 2.1388 2.0112
2.94 1.8817 2.1579 2.0373
2.96 1.9210 2.1768 2.0617
2.98 1.9615 2.1946 2.0835
3.00 2.0023 2.2114 2.1020
3.02 2.0422 2.2280 2.1165
3.04 2.0807 2.2456 2.1269
3.06 2.1171 2.2651 2.1332
3.08 2.1505 2.2869 2.1363
3.10 2.1799 2.3106 2.1376
3.12 2.2043 2.3356 2.1390
3.14 2.2234 2.3615 2.1431
3.16 2.2383 2.3887 2.1517
3.18 2.2505 2.4181 2.1667
3.20 2.2612 2.4510 2.1893
3.22 2.2692 2.4883 2.2205
3.24 2.2704 2.5303 2.2611
3.26 2.2594 2.5763 2.3118
3.28 2.2319 2.6253 2.3730
3.30 2.1878 2.6765 2.4444
3.32 2.1332 2.7296 2.5252
3.34 2.0805 2.7850 2.6136
3.36 2.0449 2.8431 2.7068
3.38 2.0402 2.9038 2.8016
3.40 2.0746 2.9664 2.8950
3.42 2.1486 3.0296 2.9845
3.44 2.2567 3.0917 3.0686
3.46 2.3892 3.1516 3.1478
3.48 2.5372 3.2089 3.2237
3.50 2.6939 3.2638 3.2985
3.52 2.8555 3.3168 3.3741
3.54 3.0194 3.3683 3.4514
3.56 3.1822 3.4183 3.5291
3.58 3.3388 3.4665 3.6054
3.60 3.4834 3.5127 3.6775
3.62 3.6119 3.5575 3.7436
3.64 3.7251 3.6020 3.8030
3.66 3.8286 3.6478 3.8563
3.68 3.9321 3.6963 3.9046
3.70 4.0455 3.7476 3.9491
3.72 4.1749 3.8007 3.9900
3.74 4.3208 3.8529 4.0259
3.76 4.4777 3.9006 4.0547
3.78 4.6357 3.9400 4.0736
3.80 4.7826 3.9681 4.0802
3.82 4.9054 3.9831 4.0736
3.84 4.9915 3.9852 4.0549
3.86 5.0311 3.9757 4.0276
3.88 5.0198 3.9570 3.9966
3.90 4.9604 3.9314 3.9678
3.92 4.8638 3.9016 3.9463
3.94 4.7454 3.8699 3.9351
3.96 4.6206 3.8389 3.9343
3.98 4.5002 3.8111 3.9415
4.00 4.3880 3.7892 3.9520
4.02 4.2829 3.7749 3.9603
4.04 4.1817 3.7686 3.9615
4.06 4.0833 3.7693 3.9523
4.08 3.9903 3.7748 3.9314
4.10 3.9088 3.7823 3.8998
4.12 3.8460 3.7893 3.8604
4.14 3.8066 3.7944 3.8176
4.16 3.7909 3.7968 3.7759
4.18 3.7929 3.7963 3.7397
4.20 3.8018 3.7926 3.7119
4.22 3.8045 3.7858 3.6936
4.24 3.7903 3.7756 3.6841
4.26 3.7540 3.7622 3.6815
4.28 3.6979 3.7467 3.6836
4.30 3.6308 3.7303 3.6887
4.32 3.5650 3.7149 3.6962
4.34 3.5127 3.7027 3.7067
4.36 3.4827 3.6958 3.7212
4.38 3.4787 3.6963 3.7407
4.40 3.4994 3.7060 3.7657
4.42 3.5390 3.7264 3.7958
4.44 3.5898 3.7581 3.8297
4.46 3.6436 3.8011 3.8656
4.48 3.6936 3.8540 3.9016
4.50 3.7351 3.9147 3.9360
4.52 3.7662 3.9801 3.9682
4.54 3.7869 4.0469 3.9987
4.56 3.7981 4.1119 4.0290
4.58 3.8007 4.1726 4.0618
4.60 3.7956 4.2276 4.0995
4.62 3.7843 4.2763 4.1443
4.64 3.7699 4.3192 4.1971
4.66 3.7572 4.3575 4.2570
4.68 3.7523 4.3928 4.3217
4.70 3.7614 4.4265 4.3883
4.72 3.7895 4.4597 4.4534
4.74 3.8394 4.4935 4.5142
4.76 3.9118 4.5283 4.5689
```

Each is summed from zero, a row standing for 0.01 eV on either side, and the table gives the photon energy by which the area reaches each value. Areas are used since the mesh leaves spikes in the curve itself.

| Area under ε₂ from zero (eV) | Reached at rest by (eV) | At 300 K, pattern 1 (eV) | At 300 K, pattern 2 (eV) | Shift (meV) |
| --- | --- | --- | --- | --- |
| 0.01 | 0.898 | 0.875 | 0.750 | −86 ± 62 |
| 0.03 | 0.973 | 0.944 | 0.821 | −91 ± 62 |
| 0.1 | 1.135 | 1.052 | 0.958 | −130 ± 47 |
| 0.3 | 1.274 | 1.183 | 1.117 | −124 ± 33 |
| 1 | 1.540 | 1.444 | 1.396 | −120 ± 24 |
| 3 | 2.039 | 2.009 | 1.930 | −70 ± 39 |

The area in each window, in eV, shows how the motion changes the absorption there.

| Window (eV) | At rest | At 300 K |
| --- | --- | --- |
| 0.5 to 1.0 | 0.0387 | 0.0984 ± 0.0390 |
| 1.0 to 1.5 | 0.8487 | 1.1604 ± 0.0386 |
| 1.5 to 2.0 | 1.9662 | 1.8545 ± 0.0679 |
| 2.0 to 2.5 | 1.4950 | 1.4407 ± 0.0104 |
| 2.5 to 3.0 | 0.9026 | 1.0404 ± 0.0335 |
| 3.0 to 3.5 | 1.1004 | 1.2735 ± 0.0392 |
| 3.5 to 4.0 | 2.0919 | 1.9020 ± 0.0304 |
| 4.0 to 4.5 | 1.8846 | 1.8916 ± 0.0086 |

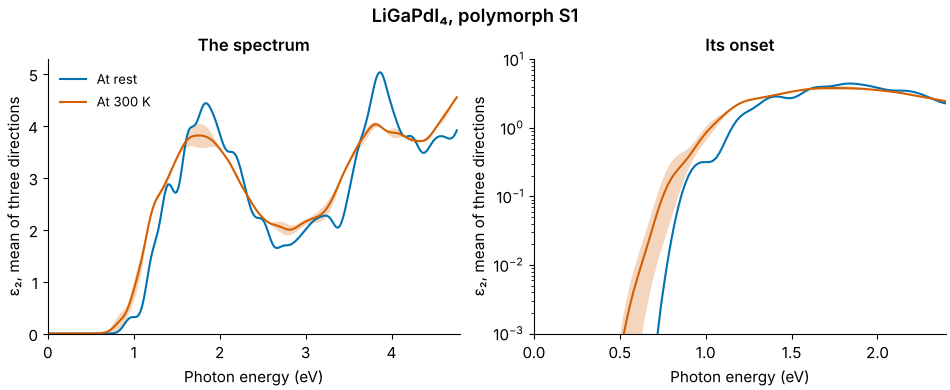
The imaginary part of the permittivity in a supercell of 56 atoms, at rest and displaced as at 300 K, on a linear and a logarithmic scale. The shading spans the two pairs of arrangements. Both curves have the same Gaussian smearing of 0.1 eV.

### Limits

The mesh's least gap at rest is 0.79 eV, against 0.79 eV at the wave vectors where the gap's shift is followed. A mesh this coarse can leave false peaks in either curve, and no finer one was tried.

The smallest areas can follow the smearing's tail and each arrangement's outermost levels, whose least gaps on the mesh are 0.80, 0.79, 0.67 and 0.67 eV. Those depend on the supercell's size, so these shifts aren't the gap's.

Electrons and holes don't interact, the gap is that of r²SCAN+rVV10, and spin–orbit coupling, thermal expansion and polar waves longer than the supercell are left out.

The bars are half the difference between two pairs of arrangements, and at least one in the last digit. They cover sampling alone, and two pairs can agree by chance.

The displacements are those of PET-MAD's harmonic phonons, and DFT's restoring work on them is 1.17 times the harmonic one.

### Wall time and hardware

VASP, r²SCAN+rVV10, self-consistent density and optical spectrum of a supercell of 56 atoms: a median of 28 min of wall time each (15 to 41 over 5 runs, to the nearest minute), on 60 virtual x86-64 CPUs of shared hosts, with one rank on each or on every other one
